# Infrared spectrum and reflectivity: YScAl16Hg2O28, polymorph F2

The nominal charges in YScAl16Hg2O28 are Y +3, Sc +3, Al +3, Hg +1 and O -2.

The state of this polymorph that was run is F2-1.

## The lines

A vibration absorbs infrared light if it moves charge. Its dipole p is the sum over the atoms of the Born charge times the mass-weighted eigenvector over the root of the mass. The modes are from r²SCAN+rVV10 and the Born charges from r²SCAN, both in our DFT code. A line's strength, averaged over directions, is 974.88 |p|² in km/mol of cells, with p in e/√amu. For the strongest, at 610 cm⁻¹ (A), that is 974.88 × 2.92533 = 2851.8 km/mol, and the cell holds one formula unit.

| cm⁻¹ | µm | Symmetry | Strength (km/mol per formula unit) | Share of all (%) | Share along x, y, z (%) | Kinetic energy and motion |
| --- | --- | --- | --- | --- | --- | --- |
| 27.8 | 359.8 | A | 16.1 | 0.0 | 53 1 46 | Hg 84% |
| 49.0 | 204.0 | A | 18.5 | 0.0 | 12 40 48 | Hg 94% |
| 59.9 | 167.0 | A | 15.3 | 0.0 | 15 29 56 | Hg 80% |
| 62.9 | 159.1 | A | 28.1 | 0.1 | 4 29 67 | Hg 75% |
| 83.0 | 120.5 | A | 76.0 | 0.2 | 1 14 85 | Hg 64%, O 18%, Al 15% |
| 97.0 | 103.1 | A | 118 | 0.3 | 22 69 9 | Y 58%, O 20% |
| 120.4 | 83.0 | A | 92.1 | 0.2 | 54 31 16 | Y 63% |
| 126.9 | 78.8 | A | 2.16 | 0.0 | 8 89 2 | Al 50%, O 28%, Sc 17% |
| 139.0 | 71.9 | A | 2.52 | 0.0 | 25 66 10 | Al 49%, O 33% |
| 151.5 | 66.0 | A | 71.0 | 0.2 | 50 37 12 | O 44%, Al 35% |
| 161.6 | 61.9 | A | 44.8 | 0.1 | 43 0 57 | Hg 53%, O 23% |
| 170.8 | 58.5 | A | 52.0 | 0.1 | 5 23 72 | O 43%, Sc 22%, Al 17% |
| 175.0 | 57.2 | A | 152 | 0.4 | 78 13 9 | O 45%, Y 24%, Al 21% |
| 181.1 | 55.2 | A | 113 | 0.3 | 1 0 99 | Al 37%, O 34% |
| 197.6 | 50.6 | A | 22.3 | 0.1 | 2 13 86 | O 52%, Al 33% |
| 200.2 | 50.0 | A | 210 | 0.5 | 30 44 26 | O 40%, Al 40% |
| 212.6 | 47.0 | A | 49.6 | 0.1 | 5 94 1 | O 44%, Al 39% |
| 219.3 | 45.6 | A | 133 | 0.3 | 5 55 40 | O 39%, Al 36%, Sc 18% |
| 226.7 | 44.1 | A | 146 | 0.4 | 25 9 66 | Al 49%, O 36% |
| 232.3 | 43.0 | A | 96.2 | 0.3 | 6 5 89 | O 48%, Al 41% |
| 237.3 | 42.1 | A | 208 | 0.5 | 68 32 0 | O 52%, Al 37% |
| 240.6 | 41.6 | A | 142 | 0.4 | 14 2 84 | O 60%, Al 35% |
| 245.4 | 40.7 | A | 12.9 | 0.0 | 39 45 16 | Al 59%, O 40% |
| 251.5 | 39.8 | A | 139 | 0.4 | 1 5 94 | O 52%, Al 43% |
| 255.7 | 39.1 | A | 253 | 0.7 | 97 1 2 | O 53%, Al 43% |
| 263.4 | 38.0 | A | 70.4 | 0.2 | 1 85 14 | O 51%, Al 47% |
| 268.8 | 37.2 | A | 206 | 0.5 | 73 27 0 | Al 49%, O 48% |
| 273.4 | 36.6 | A | 78.7 | 0.2 | 26 74 1 | O 55%, Al 38% |
| 274.5 | 36.4 | A | 86.1 | 0.2 | 9 86 5 | Al 50%, O 47% |
| 278.3 | 35.9 | A | 61.3 | 0.2 | 23 71 7 | O 48%, Al 45% |
| 282.8 | 35.4 | A | 45.9 | 0.1 | 92 8 0 | Al 49%, O 48% |
| 283.4 | 35.3 | A | 64.8 | 0.2 | 27 5 68 | O 52%, Al 43% |
| 287.0 | 34.8 | A | 35.3 | 0.1 | 71 12 17 | O 56%, Al 42% |
| 289.7 | 34.5 | A | 267 | 0.7 | 95 5 1 | Al 53%, O 45% |
| 298.2 | 33.5 | A | 37.4 | 0.1 | 7 45 48 | O 57%, Al 40% |
| 301.8 | 33.1 | A | 43.5 | 0.1 | 89 0 11 | O 56%, Al 40% |
| 307.6 | 32.5 | A | 19.8 | 0.1 | 55 33 12 | O 54%, Al 43% |
| 316.7 | 31.6 | A | 199 | 0.5 | 1 98 1 | O 52%, Al 44% |
| 318.2 | 31.4 | A | 105 | 0.3 | 94 0 6 | O 50%, Al 47% |
| 320.9 | 31.2 | A | 189 | 0.5 | 33 18 48 | Al 49%, O 43% |
| 326.5 | 30.6 | A | 330 | 0.9 | 100 0 0 | O 60%, Al 38% |
| 328.2 | 30.5 | A | 189 | 0.5 | 31 53 16 | O 56%, Al 43% |
| 330.0 | 30.3 | A | 280 | 0.7 | 17 41 42 | O 52%, Al 44% |
| 339.3 | 29.5 | A | 463 | 1.2 | 4 2 95 | O 62%, Al 34% |
| 341.4 | 29.3 | A | 89.4 | 0.2 | 69 1 30 | O 62%, Al 38% |
| 343.5 | 29.1 | A | 386 | 1.0 | 2 15 83 | O 57%, Al 41% |
| 351.8 | 28.4 | A | 182 | 0.5 | 77 17 6 | Al 50%, O 48% |
| 353.5 | 28.3 | A | 166 | 0.4 | 0 93 7 | O 67%, Al 28% |
| 357.9 | 27.9 | A | 147 | 0.4 | 79 1 20 | O 54%, Al 45% |
| 365.8 | 27.3 | A | 102 | 0.3 | 73 26 1 | Al 51%, O 49% |
| 369.6 | 27.1 | A | 269 | 0.7 | 54 41 5 | O 55%, Al 40% |
| 373.3 | 26.8 | A | 457 | 1.2 | 29 67 3 | O 58%, Al 41% |
| 383.8 | 26.1 | A | 559 | 1.5 | 40 59 1 | O 62%, Al 38% |
| 384.3 | 26.0 | A | 58.0 | 0.2 | 1 83 17 | O 51%, Al 46% |
| 385.7 | 25.9 | A | 94.4 | 0.2 | 62 37 1 | O 63%, Al 36% |
| 392.8 | 25.5 | A | 126 | 0.3 | 10 64 27 | O 52%, Al 46% |
| 397.1 | 25.2 | A | 44.7 | 0.1 | 48 12 40 | O 61%, Al 38% |
| 402.4 | 24.8 | A | 774 | 2.0 | 2 74 25 | O 48%, Al 47% |
| 407.5 | 24.5 | A | 91.8 | 0.2 | 81 0 19 | O 57%, Al 42% |
| 410.3 | 24.4 | A | 1119 | 2.9 | 39 3 58 | O 68%, Al 30% |
| 414.7 | 24.1 | A | 474 | 1.2 | 48 22 30 | O 57%, Al 41% |
| 417.8 | 23.9 | A | 314 | 0.8 | 0 13 87 | O 56%, Al 40% |
| 422.4 | 23.7 | A | 218 | 0.6 | 9 2 89 | O 65%, Al 33% |
| 429.5 | 23.3 | A | 114 | 0.3 | 14 68 18 | O 57%, Al 40% |
| 432.7 | 23.1 | A | 181 | 0.5 | 76 4 20 | O 67%, Al 33% |
| 433.5 | 23.1 | A | 561 | 1.5 | 14 77 8 | O 65%, Al 32% |
| 444.2 | 22.5 | A | 153 | 0.4 | 0 3 97 | O 66%, Al 25% |
| 447.4 | 22.4 | A | 124 | 0.3 | 17 64 18 | O 65%, Al 31% |
| 450.7 | 22.2 | A | 164 | 0.4 | 52 16 32 | O 60%, Al 37% |
| 452.5 | 22.1 | A | 117 | 0.3 | 30 39 30 | O 66%, Al 33% |
| 452.9 | 22.1 | A | 764 | 2.0 | 59 39 2 | O 60%, Al 38% |
| 458.8 | 21.8 | A | 681 | 1.8 | 12 62 25 | O 64%, Al 34% |
| 465.5 | 21.5 | A | 81.6 | 0.2 | 27 1 72 | O 71%, Al 25% |
| 467.1 | 21.4 | A | 271 | 0.7 | 17 68 15 | O 66%, Al 32% |
| 471.7 | 21.2 | A | 143 | 0.4 | 3 17 80 | O 52%, Al 47% |
| 475.5 | 21.0 | A | 484 | 1.3 | 1 18 80 | O 55%, Al 44% |
| 484.4 | 20.6 | A | 142 | 0.4 | 5 71 23 | O 57%, Al 39% |
| 487.4 | 20.5 | A | 562 | 1.5 | 5 54 41 | O 59%, Al 40% |
| 492.8 | 20.3 | A | 267 | 0.7 | 42 0 58 | O 55%, Al 44% |
| 496.3 | 20.1 | A | 454 | 1.2 | 18 66 16 | O 68%, Al 31%; stretches Al–O |
| 499.1 | 20.0 | A | 106 | 0.3 | 42 54 4 | O 54%, Al 40% |
| 502.8 | 19.9 | A | 59.6 | 0.2 | 66 29 5 | O 57%, Al 42% |
| 509.6 | 19.6 | A | 117 | 0.3 | 65 35 1 | O 59%, Al 40% |
| 519.3 | 19.3 | A | 475 | 1.2 | 23 77 1 | O 61%, Al 37%; stretches Al–O |
| 521.9 | 19.2 | A | 809 | 2.1 | 1 76 23 | O 78%, Al 20% |
| 525.7 | 19.0 | A | 209 | 0.5 | 4 92 5 | O 54%, Al 45%; stretches Al–O |
| 529.8 | 18.9 | A | 132 | 0.3 | 55 34 11 | O 70%, Al 29% |
| 535.0 | 18.7 | A | 557 | 1.5 | 2 93 4 | O 71%, Al 27% |
| 537.1 | 18.6 | A | 159 | 0.4 | 77 5 19 | O 63%, Al 37%; stretches Al–O |
| 539.2 | 18.5 | A | 819 | 2.1 | 6 93 0 | O 60%, Al 40%; stretches Al–O |
| 549.0 | 18.2 | A | 71.2 | 0.2 | 76 16 8 | O 62%, Al 37%; stretches Al–O |
| 549.9 | 18.2 | A | 202 | 0.5 | 8 3 89 | O 71%, Al 28%; stretches Al–O |
| 554.0 | 18.0 | A | 196 | 0.5 | 50 45 5 | O 69%, Al 30%; stretches Al–O |
| 568.8 | 17.6 | A | 419 | 1.1 | 4 95 2 | O 71%, Al 28%; stretches Al–O |
| 569.6 | 17.6 | A | 1107 | 2.9 | 53 43 4 | O 60%, Al 39%; stretches Al–O |
| 573.5 | 17.4 | A | 64.4 | 0.2 | 86 12 2 | O 58%, Al 41%; stretches Al–O |
| 576.7 | 17.3 | A | 710 | 1.9 | 52 41 7 | O 71%, Al 28%; stretches Al–O |
| 581.0 | 17.2 | A | 516 | 1.3 | 46 16 38 | O 74%, Al 25%; stretches Al–O |
| 590.8 | 16.9 | A | 522 | 1.4 | 1 90 9 | O 65%, Al 34%; stretches Al–O |
| 593.8 | 16.8 | A | 36.4 | 0.1 | 33 31 36 | O 72%, Al 27%; stretches Al–O |
| 598.6 | 16.7 | A | 103 | 0.3 | 0 73 27 | O 67%, Al 31% |
| 605.9 | 16.5 | A | 181 | 0.5 | 81 0 19 | O 72%, Al 27%; stretches Al–O |
| 610.3 | 16.4 | A | 2852 | 7.4 | 10 0 90 | O 57%, Al 43%; stretches Al–O |
| 610.9 | 16.4 | A | 1613 | 4.2 | 46 0 54 | O 72%, Al 28%; stretches Al–O |
| 619.9 | 16.1 | A | 660 | 1.7 | 90 3 7 | O 76%, Al 24%; stretches Al–O |
| 633.5 | 15.8 | A | 197 | 0.5 | 80 1 20 | O 71%, Al 29%; stretches Al–O |
| 635.0 | 15.7 | A | 592 | 1.5 | 51 39 10 | O 74%, Al 25%; stretches Al–O |
| 645.7 | 15.5 | A | 639 | 1.7 | 70 3 27 | O 66%, Al 34%; stretches Al–O |
| 652.9 | 15.3 | A | 279 | 0.7 | 49 36 15 | O 71%, Al 29%; stretches Al–O |
| 659.0 | 15.2 | A | 327 | 0.9 | 23 19 58 | O 71%, Al 29%; stretches Al–O |
| 663.3 | 15.1 | A | 191 | 0.5 | 69 7 24 | O 83%, Al 17%; stretches Al–O |
| 665.7 | 15.0 | A | 37.6 | 0.1 | 21 67 11 | O 73%, Al 27%; stretches Al–O |
| 670.5 | 14.9 | A | 97.7 | 0.3 | 1 95 5 | O 77%, Al 22%; stretches Al–O |
| 678.1 | 14.7 | A | 644 | 1.7 | 32 63 5 | O 67%, Al 33%; stretches Al–O |
| 688.1 | 14.5 | A | 302 | 0.8 | 59 32 9 | O 75%, Al 25%; stretches Al–O |
| 695.1 | 14.4 | A | 203 | 0.5 | 68 4 28 | O 76%, Al 24%; stretches Al–O |
| 700.3 | 14.3 | A | 415 | 1.1 | 29 64 7 | O 83%, Al 17%; stretches Al–O |
| 703.3 | 14.2 | A | 171 | 0.4 | 85 0 15 | O 75%, Al 25%; stretches Al–O |
| 713.3 | 14.0 | A | 53.2 | 0.1 | 34 0 66 | O 71%, Al 28%; stretches Al–O |
| 716.2 | 14.0 | A | 716 | 1.9 | 33 28 38 | O 60%, Al 40%; stretches Al–O |
| 725.0 | 13.8 | A | 163 | 0.4 | 25 33 42 | O 73%, Al 27%; stretches Al–O |
| 729.5 | 13.7 | A | 394 | 1.0 | 16 78 6 | O 78%, Al 22%; stretches Al–O |
| 734.7 | 13.6 | A | 123 | 0.3 | 1 96 3 | O 76%, Al 24%; stretches Al–O |
| 735.3 | 13.6 | A | 114 | 0.3 | 4 35 61 | O 81%, Al 19%; stretches Al–O |
| 745.8 | 13.4 | A | 160 | 0.4 | 7 66 27 | O 80%, Al 19%; stretches Al–O |
| 750.2 | 13.3 | A | 409 | 1.1 | 55 4 41 | O 75%, Al 25%; stretches Al–O |
| 753.3 | 13.3 | A | 799 | 2.1 | 3 35 62 | O 72%, Al 28%; stretches Al–O |
| 763.8 | 13.1 | A | 236 | 0.6 | 6 1 93 | O 82%, Al 18%; stretches Al–O |
| 769.7 | 13.0 | A | 121 | 0.3 | 13 73 14 | O 70%, Al 30%; stretches Al–O |
| 773.2 | 12.9 | A | 41.9 | 0.1 | 53 44 4 | O 81%, Al 19%; stretches Al–O |
| 783.4 | 12.8 | A | 324 | 0.8 | 7 0 92 | O 76%, Al 23%; stretches Al–O |
| 791.8 | 12.6 | A | 141 | 0.4 | 37 48 16 | O 74%, Al 25%; stretches Al–O |
| 797.2 | 12.5 | A | 385 | 1.0 | 46 22 32 | O 71%, Al 29%; stretches Al–O |
| 803.3 | 12.4 | A | 157 | 0.4 | 16 60 24 | O 80%, Al 20%; stretches Al–O |
| 822.8 | 12.2 | A | 1.74 | 0.0 | 33 35 31 | O 77%, Al 23%; stretches Al–O |
| 829.9 | 12.0 | A | 230 | 0.6 | 33 48 20 | O 76%, Al 24%; stretches Al–O |
| 839.8 | 11.9 | A | 213 | 0.6 | 46 34 21 | O 77%, Al 22%; stretches Al–O |
| 847.4 | 11.8 | A | 141 | 0.4 | 68 1 31 | O 74%, Al 25%; stretches Al–O |
| 857.8 | 11.7 | A | 246 | 0.6 | 21 3 76 | O 72%, Al 28%; stretches Al–O |
| 870.9 | 11.5 | A | 284 | 0.7 | 35 55 10 | O 67%, Al 33%; stretches Al–O |
| 922.3 | 10.8 | A | 223 | 0.6 | 18 42 40 | O 70%, Al 29%; stretches Al–O |

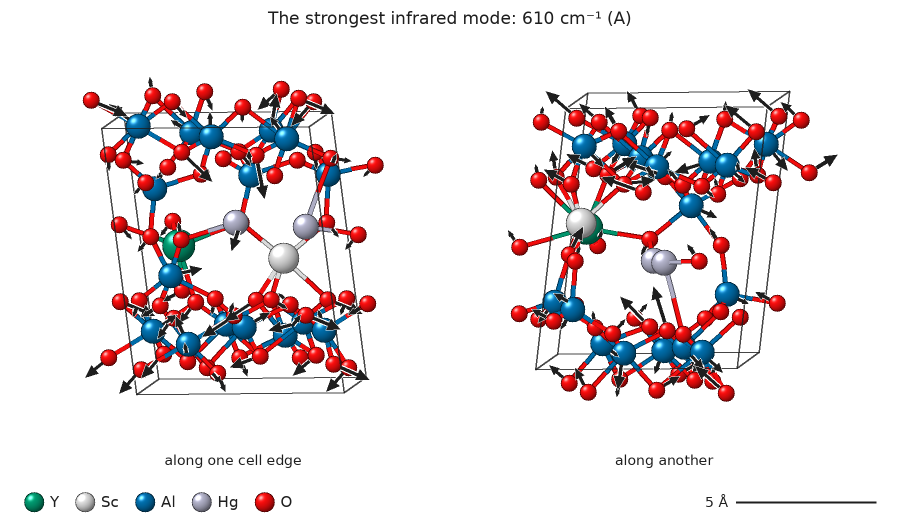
The strongest infrared mode of polymorph F2 of YScAl16Hg2O28, at 610 cm⁻¹ (A). Its kinetic energy and motion: O 57%, Al 43%; stretches Al–O. The arrows give the atoms' displacements, much enlarged and seen along two edges of the cell. Those under 15% of the largest are left out.

## The spectrum

A line's oscillator tensor is S(αβ) = 4π(e²/4πε₀) p(α) p(β)/V, with e²/4πε₀ = 14.400 eV Å and V = 501.07 Å³, times 521.47² to put it in cm⁻². With ε∞, from the permittivity's run, in the last row:

| cm⁻¹ | S xx | yy | zz | yz | xz | xy |
| --- | --- | --- | --- | --- | --- | --- |
| 27.8 | 863 | 15 | 746 | -107 | -803 | 115 |
| 49.0 | 220 | 747 | 894 | -817 | -443 | 405 |
| 59.9 | 228 | 453 | 860 | -624 | -443 | 322 |
| 62.9 | 113 | 832 | 1885 | -1252 | -462 | 307 |
| 83.0 | 113 | 1038 | 6502 | 2598 | 858 | 343 |
| 97.0 | 2624 | 8136 | 1112 | 3008 | -1708 | -4621 |
| 120.4 | 4999 | 2832 | 1443 | 2021 | 2686 | 3762 |
| 126.9 | 18 | 195 | 5 | -32 | -10 | 59 |
| 139.0 | 63 | 166 | 24 | 64 | -39 | -102 |
| 151.5 | 3604 | 2670 | 876 | 1529 | 1777 | 3102 |
| 161.6 | 1937 | 12 | 2559 | 174 | 2227 | 151 |
| 170.8 | 244 | 1209 | 3788 | 2140 | -961 | -543 |
| 175.0 | 11988 | 1951 | 1377 | -1639 | -4063 | 4836 |
| 181.1 | 95 | 7 | 11251 | 277 | -1031 | -25 |
| 197.6 | 36 | 281 | 1929 | 736 | 264 | 101 |
| 200.2 | 6384 | 9309 | 5472 | -7137 | -5910 | 7709 |
| 212.6 | 259 | 4708 | 32 | 385 | 90 | 1105 |
| 219.3 | 609 | 7422 | 5394 | 6327 | 1812 | 2125 |
| 226.7 | 3717 | 1342 | 9688 | -3605 | -6001 | 2233 |
| 232.3 | 603 | 491 | 8594 | 2053 | 2277 | 544 |
| 237.3 | 14363 | 6634 | 1 | 87 | 128 | 9761 |
| 240.6 | 1942 | 318 | 12011 | 1953 | 4829 | 785 |
| 245.4 | 508 | 579 | 214 | 352 | 330 | 542 |
| 251.5 | 87 | 709 | 13166 | -3055 | -1071 | 248 |
| 255.7 | 24708 | 324 | 496 | 401 | -3501 | -2830 |
| 263.4 | 70 | 6054 | 968 | 2420 | 261 | 652 |
| 268.8 | 15124 | 5576 | 46 | 505 | -832 | -9184 |
| 273.4 | 2029 | 5854 | 45 | -512 | 302 | -3446 |
| 274.5 | 741 | 7461 | 468 | 1868 | 589 | 2350 |
| 278.3 | 1400 | 4364 | 411 | -1339 | 758 | -2472 |
| 282.8 | 4266 | 359 | 0 | -12 | 43 | -1237 |
| 283.4 | 1789 | 303 | 4437 | -1160 | -2818 | 737 |
| 287.0 | 2535 | 420 | 595 | -500 | 1228 | -1032 |
| 289.7 | 25442 | 1271 | 168 | 463 | -2070 | -5687 |
| 298.2 | 261 | 1713 | 1794 | -1753 | 685 | -669 |
| 301.8 | 3885 | 11 | 481 | -73 | -1367 | 208 |
| 307.6 | 1100 | 661 | 231 | 391 | 505 | 853 |
| 316.7 | 165 | 19743 | 169 | -1824 | 167 | -1807 |
| 318.2 | 9954 | 9 | 653 | 75 | 2549 | 293 |
| 320.9 | 6362 | 3431 | 9199 | -5618 | -7650 | 4672 |
| 326.5 | 33189 | 0 | 32 | 2 | 1026 | 58 |
| 328.2 | 5837 | 10081 | 3140 | -5627 | -4281 | 7671 |
| 330.0 | 4838 | 11518 | 11869 | -11692 | 7578 | -7465 |
| 339.3 | 1733 | 764 | 44123 | 5806 | -8744 | -1151 |
| 341.4 | 6192 | 103 | 2714 | 529 | 4099 | 799 |
| 343.5 | 875 | 5768 | 32218 | -13632 | 5309 | -2246 |
| 351.8 | 14006 | 3123 | 1165 | 1907 | -4039 | -6614 |
| 353.5 | 8 | 15588 | 1149 | 4232 | 96 | 352 |
| 357.9 | 11638 | 114 | 3012 | -586 | 5920 | -1152 |
| 365.8 | 7489 | 2691 | 91 | -494 | 825 | -4489 |
| 369.6 | 14621 | 11194 | 1332 | -3861 | 4413 | -12793 |
| 373.3 | 13461 | 30952 | 1593 | 7022 | 4631 | 20412 |
| 383.8 | 22318 | 33328 | 713 | -4876 | -3990 | 27273 |
| 384.3 | 39 | 4823 | 980 | 2175 | 195 | 433 |
| 385.7 | 5928 | 3529 | 54 | -437 | -566 | 4574 |
| 392.8 | 1212 | 8044 | 3400 | -5229 | -2030 | 3122 |
| 397.1 | 2154 | 546 | 1798 | -991 | -1968 | 1085 |
| 402.4 | 1228 | 57310 | 19423 | -33363 | -4884 | 8389 |
| 407.5 | 7465 | 1 | 1785 | 41 | -3651 | -85 |
| 410.3 | 44157 | 3608 | 64949 | 15308 | -53553 | -12622 |
| 414.7 | 23056 | 10288 | 14448 | 12192 | 18251 | 15401 |
| 417.8 | 35 | 3995 | 27574 | 10495 | -979 | -373 |
| 422.4 | 1931 | 381 | 19681 | -2737 | -6164 | 857 |
| 429.5 | 1573 | 7854 | 2048 | 4011 | 1795 | 3514 |
| 432.7 | 13866 | 702 | 3646 | -1600 | 7111 | -3120 |
| 433.5 | 7958 | 43750 | 4795 | 14484 | 6177 | 18660 |
| 444.2 | 5 | 461 | 14904 | -2620 | -270 | 47 |
| 447.4 | 2168 | 7981 | 2296 | 4280 | 2231 | 4160 |
| 450.7 | 8495 | 2656 | 5329 | -3762 | 6728 | -4750 |
| 452.5 | 3582 | 4616 | 3561 | -4054 | -3571 | 4066 |
| 452.9 | 45295 | 29732 | 1902 | -7520 | 9282 | -36697 |
| 458.8 | 8550 | 42578 | 17452 | 27259 | -12215 | -19080 |
| 465.5 | 2250 | 58 | 5916 | 585 | -3648 | -361 |
| 467.1 | 4720 | 18475 | 4131 | 8736 | 4415 | 9338 |
| 471.7 | 425 | 2499 | 11432 | -5345 | -2203 | 1030 |
| 475.5 | 646 | 9009 | 39071 | 18761 | 5024 | 2412 |
| 484.4 | 773 | 10233 | 3327 | -5835 | -1604 | 2813 |
| 487.4 | 2982 | 30323 | 23281 | -26570 | -8332 | 9509 |
| 492.8 | 11269 | 1 | 15674 | 142 | 13290 | 120 |
| 496.3 | 8239 | 30349 | 7161 | 14742 | -7681 | -15813 |
| 499.1 | 4426 | 5742 | 477 | -1656 | 1454 | -5041 |
| 502.8 | 3967 | 1739 | 299 | -721 | 1089 | -2626 |
| 509.6 | 7650 | 4064 | 66 | -520 | -713 | 5576 |
| 519.3 | 10808 | 36752 | 335 | -3507 | 1902 | -19930 |
| 521.9 | 787 | 61931 | 18739 | 34067 | 3839 | 6980 |
| 525.7 | 802 | 19313 | 967 | -4321 | 880 | -3936 |
| 529.8 | 7283 | 4561 | 1449 | 2571 | 3249 | 5764 |
| 535.0 | 1341 | 52283 | 2487 | 11403 | -1826 | -8372 |
| 537.1 | 12312 | 743 | 3009 | -1495 | -6086 | 3024 |
| 539.2 | 5332 | 76940 | 271 | -4566 | 1202 | -20255 |
| 549.0 | 5425 | 1160 | 583 | 823 | 1779 | 2509 |
| 549.9 | 1555 | 595 | 18200 | -3291 | -5319 | 962 |
| 554.0 | 9810 | 8966 | 956 | 2927 | -3062 | -9378 |
| 568.8 | 1616 | 39931 | 672 | -5178 | 1042 | -8034 |
| 569.6 | 59238 | 47823 | 4454 | 14595 | 16243 | 53226 |
| 573.5 | 5604 | 752 | 136 | 319 | -871 | -2053 |
| 576.7 | 37403 | 29195 | 4951 | -12022 | 13608 | -33045 |
| 581.0 | 24169 | 8327 | 19503 | 12743 | 21711 | 14186 |
| 590.8 | 346 | 47326 | 4946 | -15300 | -1307 | 4044 |
| 593.8 | 1195 | 1146 | 1327 | 1233 | -1259 | -1170 |
| 598.6 | 7 | 7507 | 2838 | -4616 | -140 | 227 |
| 605.9 | 14665 | 13 | 3511 | 211 | -7176 | -430 |
| 610.3 | 27772 | 139 | 259363 | -6013 | 84870 | -1968 |
| 610.9 | 74018 | 239 | 88225 | -4592 | -80810 | 4206 |
| 619.9 | 60104 | 1811 | 4613 | -2890 | -16651 | 10433 |
| 633.5 | 15770 | 137 | 3913 | -732 | 7855 | -1470 |
| 635.0 | 30325 | 23264 | 6012 | 11826 | 13502 | 26561 |
| 645.7 | 45136 | 1734 | 17461 | 5503 | -28074 | -8848 |
| 652.9 | 13643 | 10230 | 4210 | -6562 | 7578 | -11814 |
| 659.0 | 7416 | 6295 | 19220 | 10999 | -11939 | -6833 |
| 663.3 | 13336 | 1351 | 4582 | 2488 | -7817 | -4244 |
| 665.7 | 796 | 2557 | 436 | 1055 | -589 | -1427 |
| 670.5 | 73 | 9316 | 451 | 2049 | 182 | 827 |
| 678.1 | 20633 | 40966 | 3302 | -11630 | 8254 | -29073 |
| 688.1 | 17950 | 9766 | 2724 | 5158 | 6993 | 13240 |
| 695.1 | 13886 | 860 | 5682 | -2210 | 8882 | -3456 |
| 700.3 | 12068 | 26798 | 2965 | -8914 | 5982 | -17983 |
| 703.3 | 14568 | 67 | 2583 | -415 | -6134 | 986 |
| 713.3 | 1799 | 2 | 3560 | -92 | 2530 | -66 |
| 716.2 | 23858 | 20532 | 27757 | 23872 | -25734 | -22133 |
| 725.0 | 4195 | 5376 | 6888 | -6085 | -5375 | 4749 |
| 729.5 | 6468 | 30755 | 2455 | -8689 | -3985 | 14104 |
| 734.7 | 103 | 11818 | 429 | 2252 | 210 | 1101 |
| 735.3 | 463 | 4065 | 6994 | 5332 | -1799 | -1371 |
| 745.8 | 1122 | 10635 | 4392 | -6834 | 2220 | -3455 |
| 750.2 | 22608 | 1605 | 16953 | 5216 | 19577 | 6023 |
| 753.3 | 2791 | 27988 | 49748 | -37314 | -11783 | 8838 |
| 763.8 | 1526 | 143 | 22136 | 1777 | -5813 | -467 |
| 769.7 | 1524 | 8940 | 1719 | -3921 | 1619 | -3692 |
| 773.2 | 2232 | 1839 | 149 | -523 | 576 | -2026 |
| 783.4 | 2412 | 102 | 30163 | 1754 | -8530 | -496 |
| 791.8 | 5202 | 6783 | 2240 | -3898 | -3413 | 5940 |
| 797.2 | 17770 | 8472 | 12511 | 10295 | 14910 | 12270 |
| 803.3 | 2547 | 9541 | 3746 | 5978 | 3089 | 4930 |
| 822.8 | 58 | 62 | 55 | -59 | -57 | 60 |
| 829.9 | 7582 | 11042 | 4538 | 7078 | 5865 | 9150 |
| 839.8 | 9820 | 7214 | 4412 | 5642 | -6582 | -8417 |
| 847.4 | 9669 | 147 | 4429 | -806 | 6544 | -1191 |
| 857.8 | 5287 | 773 | 18747 | -3806 | 9956 | -2021 |
| 870.9 | 10003 | 15663 | 2916 | -6758 | -5401 | 12517 |
| 922.3 | 4112 | 9339 | 8996 | -9166 | 6082 | -6197 |
| ε∞ | 3.270 | 3.775 | 3.363 | 0.006 | 0.022 | 0.088 |

Each line is a damped oscillator, which adds S/(ω₀² − ω² − iγω) to ε∞. A harmonic calculation gives no γ, so for drawing and tabulating the curves it is set to 3 cm⁻¹ plus 2% of ω₀, which is a setting and not a result. The peaks' heights rest on that, and their areas don't. With the complex index N = √ε, the reflectivity at normal incidence is |(N − 1)/(N + 1)|² and the absorption coefficient is 4πω Im N, with ω in cm⁻¹. Where a line is strong enough for its longitudinal frequency to lie well above it compared with the damping, the real part of the permittivity along its polarisation is negative over much of the range between the two, so light of that polarisation is strongly reflected there (a reststrahlen band), with a peak reflectivity that depends on the assumed damping. The permittivity has off-diagonal entries, which mix the polarisations, so these curves from its diagonal are approximate.

| cm⁻¹ | ε xx (real, imaginary) | ε yy (real, imaginary) | ε zz (real, imaginary) | Reflectivity along x, y, z (%) | Mean absorption (cm⁻¹) |
| --- | --- | --- | --- | --- | --- |
| 10 | 11.90, 0.08 | 12.12, 0.02 | 13.08, 0.09 | 30.3 30.7 32.1 | 1.12 |
| 20 | 12.91, 0.45 | 12.27, 0.06 | 14.09, 0.43 | 31.9 30.9 33.6 | 10.8 |
| 30 | 6.82, 3.38 | 12.45, 0.16 | 9.13, 3.02 | 23.2 31.2 26.8 | 144 |
| 40 | 10.05, 0.28 | 13.20, 0.28 | 12.68, 0.53 | 27.1 32.3 31.5 | 26.4 |
| 50 | 10.13, 1.05 | 11.47, 3.27 | 11.43, 4.12 | 27.4 30.8 31.4 | 260 |
| 60 | 10.67, 1.20 | 13.22, 3.18 | 14.53, 6.33 | 28.4 33.2 36.7 | 359 |
| 70 | 10.74, 0.22 | 11.67, 0.63 | 10.64, 1.36 | 28.4 30.0 28.4 | 97.7 |
| 80 | 11.58, 0.35 | 14.27, 1.53 | 17.71, 6.78 | 29.8 34.0 40.0 | 350 |
| 90 | 12.72, 0.78 | 15.53, 2.27 | 5.61, 2.06 | 31.6 35.7 18.4 | 311 |
| 100 | 8.95, 2.46 | 2.76, 7.10 | 7.02, 1.41 | 26.0 30.8 21.0 | 934 |
| 110 | 11.82, 0.80 | 8.87, 0.99 | 9.19, 0.48 | 30.3 24.9 25.4 | 167 |
| 120 | 11.92, 7.74 | 10.18, 4.62 | 9.96, 2.42 | 35.6 30.1 27.8 | 1084 |
| 130 | 9.49, 0.86 | 9.14, 0.73 | 9.85, 0.43 | 26.1 25.4 26.7 | 179 |
| 140 | 11.48, 0.73 | 10.58, 0.67 | 11.03, 0.44 | 29.7 28.1 28.9 | 163 |
| 150 | 13.34, 3.74 | 11.84, 2.66 | 12.42, 1.34 | 33.6 31.0 31.3 | 680 |
| 160 | 12.28, 2.69 | 10.69, 0.73 | 13.61, 2.91 | 31.6 28.3 33.6 | 594 |
| 170 | 14.75, 3.99 | 12.20, 1.92 | 13.81, 4.99 | 35.5 31.2 35.0 | 1032 |
| 180 | 6.26, 3.63 | 11.10, 1.10 | 12.28, 9.71 | 22.6 29.1 38.0 | 1630 |
| 190 | 10.31, 1.31 | 13.42, 1.20 | 8.93, 2.30 | 27.8 32.7 25.8 | 595 |
| 200 | 10.81, 5.17 | 12.77, 7.45 | 9.48, 5.70 | 31.6 36.0 30.6 | 2227 |
| 210 | 10.83, 1.36 | 12.55, 3.75 | 10.88, 1.88 | 28.7 32.6 29.0 | 892 |
| 220 | 13.31, 1.96 | 9.44, 5.86 | 12.78, 5.72 | 32.8 30.8 34.4 | 1810 |
| 230 | 14.61, 4.10 | 10.61, 2.51 | 10.04, 8.40 | 35.4 29.0 34.9 | 2071 |
| 240 | 9.99, 7.88 | 9.31, 3.56 | 8.19, 8.79 | 34.1 27.7 34.4 | 3142 |
| 250 | 15.18, 5.92 | 11.52, 1.80 | 7.34, 7.60 | 37.1 30.1 31.8 | 2388 |
| 260 | 7.28, 7.87 | 14.24, 3.37 | 5.09, 2.38 | 32.3 34.6 17.7 | 2471 |
| 270 | 8.25, 9.18 | 12.74, 7.08 | 7.60, 1.35 | 35.1 35.6 22.3 | 2977 |
| 280 | 10.93, 6.31 | 7.52, 4.81 | 9.44, 2.16 | 33.0 26.8 26.7 | 2472 |
| 290 | 6.33, 12.74 | 10.08, 2.26 | 9.16, 1.70 | 40.7 27.9 25.9 | 3184 |
| 300 | 6.82, 4.56 | 12.22, 2.13 | 10.74, 1.84 | 25.3 31.3 28.8 | 1778 |
| 310 | 10.71, 3.99 | 15.54, 3.73 | 13.11, 1.97 | 30.3 36.3 32.5 | 1740 |
| 320 | 12.92, 10.59 | 11.70, 7.83 | 15.58, 5.80 | 39.4 35.5 37.4 | 4275 |
| 330 | 1.79, 12.41 | 9.97, 8.58 | 15.94, 9.90 | 43.3 35.1 40.7 | 6592 |
| 340 | 5.58, 6.05 | 11.70, 4.40 | 9.75, 21.72 | 27.4 32.0 50.3 | 6316 |
| 350 | 8.25, 7.05 | 14.00, 6.32 | -0.81, 7.54 | 31.5 36.2 40.0 | 5886 |
| 360 | 6.90, 7.34 | 13.46, 5.46 | 3.65, 3.37 | 31.0 35.0 18.0 | 4227 |
| 370 | 6.74, 10.00 | 16.30, 11.90 | 7.04, 2.51 | 36.1 42.5 22.3 | 5408 |
| 380 | 6.19, 8.03 | 12.31, 12.13 | 9.76, 2.43 | 32.2 40.8 27.4 | 5360 |
| 390 | 3.68, 5.98 | 8.04, 10.04 | 13.22, 3.94 | 26.8 36.4 33.6 | 5526 |
| 400 | 8.65, 5.82 | 11.04, 14.48 | 16.93, 9.54 | 29.8 43.0 41.1 | 6624 |
| 410 | 6.70, 15.45 | 4.13, 9.03 | 11.18, 21.42 | 44.4 34.7 49.9 | 11167 |
| 420 | -0.36, 7.46 | 7.11, 6.52 | -1.11, 15.34 | 38.4 29.6 50.8 | 10515 |
| 430 | 3.81, 6.65 | 10.95, 10.92 | 0.11, 7.14 | 28.8 38.7 36.3 | 8583 |
| 440 | 3.95, 5.30 | 6.67, 8.28 | 3.78, 5.80 | 24.7 32.8 26.3 | 7029 |
| 450 | 5.93, 11.15 | 10.64, 12.11 | 4.37, 6.80 | 38.2 40.1 29.1 | 9137 |
| 460 | -1.89, 7.30 | 3.50, 13.84 | 4.72, 7.54 | 43.5 43.9 30.9 | 11440 |
| 470 | 0.10, 3.56 | 3.42, 8.74 | 5.66, 9.34 | 25.5 34.5 34.9 | 9184 |
| 480 | 2.92, 2.52 | 7.00, 7.89 | 1.00, 8.92 | 13.8 32.2 38.1 | 8071 |
| 490 | 4.65, 4.20 | 5.94, 10.53 | 0.11, 8.39 | 21.7 37.1 39.0 | 9620 |
| 500 | 3.24, 4.48 | 4.87, 9.15 | -0.81, 4.33 | 21.9 34.6 33.7 | 9095 |
| 510 | 4.00, 3.66 | 10.13, 8.62 | 2.20, 2.54 | 19.3 35.3 13.3 | 6117 |
| 520 | 4.81, 3.88 | 10.05, 19.36 | 3.88, 4.07 | 21.0 48.2 20.6 | 9115 |
| 530 | 5.78, 4.11 | 3.26, 17.54 | 3.48, 3.08 | 22.9 48.7 16.7 | 9490 |
| 540 | 5.54, 4.64 | -5.62, 18.89 | 4.95, 2.86 | 23.9 59.2 18.5 | 11527 |
| 550 | 7.11, 4.68 | -4.36, 8.54 | 5.57, 4.07 | 26.0 53.2 22.5 | 9891 |
| 560 | 9.13, 5.93 | 1.07, 8.27 | 6.45, 2.79 | 30.5 36.6 21.5 | 7930 |
| 570 | 7.73, 12.65 | -1.50, 15.15 | 8.92, 3.72 | 40.4 51.2 27.2 | 12857 |
| 580 | 1.19, 10.88 | -5.92, 10.19 | 10.31, 5.93 | 41.6 57.7 31.9 | 14755 |
| 590 | 2.80, 5.81 | -5.52, 9.05 | 12.92, 7.00 | 26.8 56.9 35.7 | 12684 |
| 600 | 7.65, 7.51 | -6.63, 4.81 | 18.95, 14.73 | 31.8 67.8 45.9 | 13948 |
| 610 | 5.01, 16.14 | -4.04, 2.45 | 3.80, 38.63 | 46.0 66.1 62.4 | 22270 |
| 620 | -2.49, 13.29 | -1.81, 2.10 | -15.75, 15.95 | 51.1 46.2 73.0 | 22625 |
| 630 | -1.95, 9.14 | -0.18, 2.96 | -9.46, 6.77 | 45.8 25.4 71.7 | 18152 |
| 640 | -2.60, 8.75 | -0.80, 3.13 | -5.82, 4.96 | 47.4 31.5 63.8 | 17254 |
| 650 | -4.14, 7.58 | 0.37, 2.92 | -4.44, 4.51 | 52.5 21.0 58.1 | 16284 |
| 660 | -3.57, 5.35 | 0.87, 3.27 | -4.00, 4.17 | 51.3 20.1 56.4 | 15394 |
| 670 | -2.38, 4.04 | 1.61, 4.31 | -3.27, 2.45 | 45.2 22.8 59.9 | 14091 |
| 680 | -1.54, 4.52 | -0.22, 5.45 | -1.76, 1.92 | 38.8 33.2 47.0 | 14070 |
| 690 | -1.45, 4.78 | -0.35, 3.90 | -0.54, 2.01 | 38.5 29.6 27.5 | 12720 |
| 700 | -2.05, 4.86 | -0.09, 4.20 | 0.21, 2.33 | 42.4 28.9 19.4 | 12939 |
| 710 | -2.29, 3.90 | 0.22, 3.53 | 1.04, 3.10 | 44.7 24.7 18.5 | 12461 |
| 720 | -2.71, 3.43 | 0.41, 4.21 | 0.04, 3.70 | 49.4 26.4 26.4 | 13925 |
| 730 | -2.31, 2.38 | -0.42, 5.16 | 0.45, 3.04 | 50.5 33.4 21.1 | 13738 |
| 740 | -1.35, 1.97 | -1.37, 3.93 | 1.49, 3.52 | 40.2 37.2 19.3 | 12738 |
| 750 | -1.37, 2.69 | -1.36, 3.91 | 1.07, 6.10 | 37.8 37.1 30.7 | 14893 |
| 760 | -1.70, 1.69 | -2.11, 2.71 | -1.89, 5.22 | 48.4 46.4 41.5 | 15998 |
| 770 | -1.03, 1.27 | -1.52, 1.98 | -2.06, 3.43 | 41.0 42.9 43.5 | 13903 |
| 780 | -0.43, 1.23 | -0.95, 1.40 | -1.32, 3.34 | 27.2 37.6 36.6 | 11917 |
| 790 | -0.07, 1.70 | -0.30, 1.63 | -2.04, 2.85 | 19.8 23.5 44.9 | 11894 |
| 800 | -0.75, 1.87 | -0.57, 1.82 | -2.05, 2.10 | 31.0 28.0 49.5 | 12963 |
| 810 | -0.64, 1.05 | -0.63, 1.20 | -1.63, 1.20 | 34.5 32.4 54.6 | 11248 |
| 820 | -0.01, 0.90 | -0.04, 0.98 | -0.87, 0.89 | 17.6 18.1 44.3 | 8305 |
| 830 | 0.28, 1.27 | 0.10, 1.29 | -0.38, 1.02 | 12.9 15.7 27.5 | 8155 |
| 840 | 0.12, 1.54 | -0.07, 1.11 | -0.14, 1.15 | 16.5 18.9 20.3 | 8519 |
| 850 | -0.22, 1.39 | 0.14, 0.75 | -0.04, 1.38 | 22.0 13.5 18.6 | 8209 |
| 860 | -0.21, 1.08 | 0.53, 0.78 | -0.53, 1.49 | 22.3 6.2 28.2 | 8263 |
| 870 | -0.20, 0.99 | 0.44, 1.13 | -0.60, 0.86 | 22.5 9.8 36.7 | 8412 |
| 880 | -0.23, 0.59 | 0.17, 0.69 | -0.32, 0.49 | 29.0 12.6 36.8 | 6803 |
| 890 | 0.06, 0.33 | 0.46, 0.39 | 0.02, 0.33 | 19.8 4.7 22.7 | 3849 |
| 900 | 0.33, 0.25 | 0.75, 0.31 | 0.31, 0.29 | 7.5 1.2 8.0 | 2337 |
| 910 | 0.54, 0.25 | 1.00, 0.37 | 0.56, 0.36 | 2.8 0.8 3.1 | 2194 |
| 920 | 0.64, 0.33 | 1.03, 0.58 | 0.59, 0.57 | 2.1 1.9 4.0 | 3140 |
| 930 | 0.64, 0.24 | 0.85, 0.42 | 0.43, 0.41 | 1.8 1.4 5.3 | 2574 |
| 940 | 0.76, 0.15 | 0.99, 0.22 | 0.58, 0.22 | 0.6 0.3 2.3 | 1339 |
| 950 | 0.89, 0.11 | 1.15, 0.15 | 0.74, 0.15 | 0.2 0.2 0.7 | 844 |
| 960 | 1.00, 0.09 | 1.28, 0.11 | 0.88, 0.11 | 0.0 0.4 0.2 | 622 |
| 970 | 1.10, 0.08 | 1.39, 0.09 | 0.99, 0.10 | 0.1 0.7 0.1 | 500 |
| 980 | 1.19, 0.07 | 1.49, 0.08 | 1.10, 0.08 | 0.2 1.0 0.1 | 421 |
| 990 | 1.27, 0.06 | 1.58, 0.07 | 1.19, 0.07 | 0.4 1.3 0.2 | 365 |
| 1000 | 1.34, 0.06 | 1.66, 0.06 | 1.27, 0.07 | 0.5 1.6 0.4 | 323 |
| 1010 | 1.40, 0.05 | 1.74, 0.06 | 1.35, 0.06 | 0.7 1.9 0.6 | 291 |
| 1020 | 1.47, 0.05 | 1.81, 0.05 | 1.42, 0.05 | 0.9 2.2 0.8 | 264 |
| 1030 | 1.53, 0.04 | 1.87, 0.05 | 1.48, 0.05 | 1.1 2.4 1.0 | 242 |
| 1040 | 1.58, 0.04 | 1.93, 0.04 | 1.54, 0.05 | 1.3 2.7 1.2 | 223 |
| 1050 | 1.63, 0.04 | 1.99, 0.04 | 1.60, 0.04 | 1.5 2.9 1.4 | 207 |
| 1060 | 1.68, 0.04 | 2.04, 0.04 | 1.66, 0.04 | 1.7 3.1 1.6 | 194 |
| 1070 | 1.73, 0.03 | 2.09, 0.04 | 1.71, 0.04 | 1.8 3.3 1.8 | 181 |
| 1080 | 1.77, 0.03 | 2.14, 0.03 | 1.75, 0.04 | 2.0 3.5 2.0 | 170 |

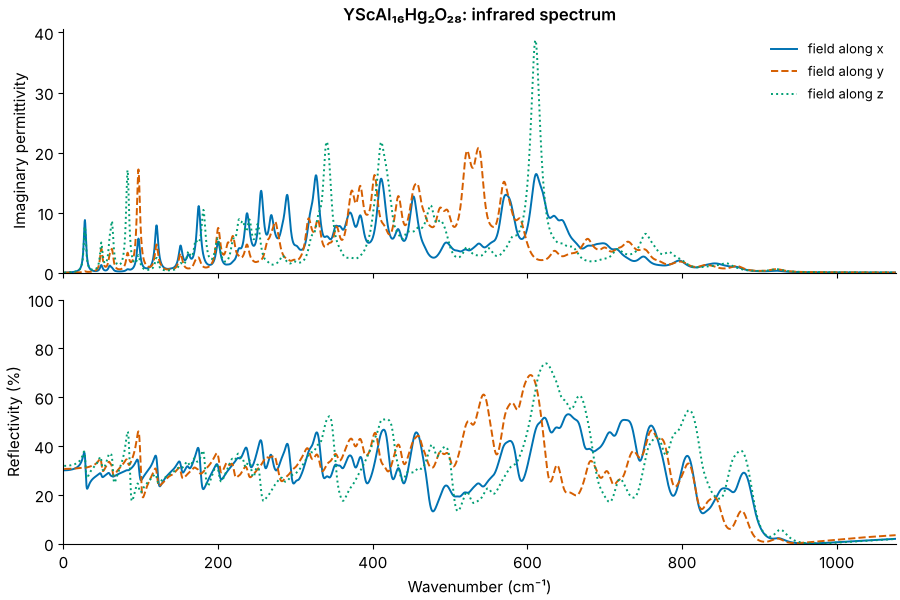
The imaginary permittivity (top) and the reflectivity at normal incidence (bottom) of polymorph F2 of YScAl16Hg2O28, for light polarised along each Cartesian axis. Each line has an assumed width of 3 cm⁻¹ plus 2% of its frequency.

Without damping, the widest bands of negative permittivity are 871–890 cm⁻¹ along x; 599–619 cm⁻¹ along y; 871–891 cm⁻¹ along z. The widest bands were found on a grid that stops at some weak modes' narrow breaks and steps over others; with no break under 0.5 cm⁻¹ ending one, the widest is 610–643 cm⁻¹ along z; only bands with an end that moves by over 3% are named, and only for this ordering.

## Error bars

The whole strength is 38387 ± 105 km/mol per formula unit. Worked out again, it changes by 104.2 with the Born charges raised by the program's estimate of their error. With the field's response in HSE06 instead it is 38263 km/mol per formula unit, which the error bar leaves out.

The error bars are numerical, and rounded up. They leave out the functional's own error, which is usually the larger, and all effects of temperature.

## Limits

Widths are assumed. Overtones, combinations, free carriers and the shifts that a powder's grains cause are left out.
